# Field gradients at the nuclei: BaReMo5, polymorph F1 (part 2 of 2)

Calculated with VASP (r²SCAN) and our DFT code (r²SCAN).

BaReMo5 is treated as an alloy, with no charges.

## BaReMo5, polymorph F1, ordering F1-345

| Site | Nucleus | C_Q (MHz) | Lines with no applied or hyperfine field (MHz) |
| --- | --- | --- | --- |
| Mo1 | ⁹⁵Mo | +0.762 ± 0.025 | 0.115, 0.228 |
| Mo2 | ⁹⁵Mo | +2.05 ± 0.20 | 0.42, 0.58 |
| Mo3 | ⁹⁵Mo | -0.168 ± 0.005 | 0.025, 0.050 |
| Mo4 | ⁹⁵Mo | +0.871 ± 0.125 | 0.175, 0.246 |
| Mo5 | ⁹⁵Mo | -0.186 ± 0.065 | 0.029, 0.056 |
| Mo6 | ⁹⁵Mo | +0.607 ± 0.136 | 0.159, 0.161 |
| Mo7 | ⁹⁵Mo | -1.12 ± 0.06 | 0.17, 0.34 |
| Mo8 | ⁹⁵Mo | -0.191 ± 0.060 | 0.038, 0.054 |
| Mo9 | ⁹⁵Mo | +1.02 ± 0.12 | 0.18, 0.30 |
| Mo10 | ⁹⁵Mo | +1.04 ± 0.15 | 0.19, 0.30 |
| Mo11 | ⁹⁵Mo | -1.05 ± 0.03 | 0.16, 0.31 |
| Mo12 | ⁹⁵Mo | -0.808 ± 0.084 | 0.124, 0.241 |
| Mo13 | ⁹⁵Mo | +2.70 ± 0.07 | 0.42, 0.80 |
| Mo14 | ⁹⁵Mo | +2.63 ± 0.04 | 0.44, 0.77 |
| Mo15 | ⁹⁵Mo | +1.57 ± 0.06 | 0.24, 0.47 |
| Mo16 | ⁹⁵Mo | +0.778 ± 0.018 | 0.117, 0.233 |
| Mo17 | ⁹⁵Mo | +1.19 ± 0.09 | 0.18, 0.36 |
| Mo18 | ⁹⁵Mo | +2.09 ± 0.20 | 0.43, 0.59 |
| Mo19 | ⁹⁵Mo | -0.882 ± 0.096 | 0.133, 0.264 |
| Mo20 | ⁹⁵Mo | +0.888 ± 0.115 | 0.186, 0.248 |
| Mo21 | ⁹⁵Mo | +0.668 ± 0.143 | 0.128, 0.191 |
| Mo22 | ⁹⁵Mo | -0.334 ± 0.003 | 0.051, 0.100 |
| Mo23 | ⁹⁵Mo | -0.203 ± 0.064 | 0.036, 0.059 |
| Mo24 | ⁹⁵Mo | +0.659 ± 0.100 | 0.137, 0.185 |
| Mo25 | ⁹⁵Mo | +0.728 ± 0.153 | 0.127, 0.212 |
| Mo26 | ⁹⁵Mo | +0.799 ± 0.014 | 0.120, 0.240 |
| Mo27 | ⁹⁵Mo | -0.603 ± 0.013 | 0.091, 0.181 |
| Mo28 | ⁹⁵Mo | -1.55 ± 0.03 | 0.37, 0.42 |
| Mo29 | ⁹⁵Mo | +0.859 ± 0.009 | 0.160, 0.247 |
| Mo30 | ⁹⁵Mo | +1.88 ± 0.72 | 0.28, 0.56 |
| Ba1 | ¹³⁷Ba | -14.40 ± 2.63 | 7.20 |
| Ba2 | ¹³⁷Ba | -11.51 ± 1.23 | 5.75 |
| Ba3 | ¹³⁷Ba | +19.48 ± 3.09 | 9.74 |
| Ba4 | ¹³⁷Ba | -5.66 ± 1.88 | 2.83 |
| Ba5 | ¹³⁷Ba | -12.51 ± 1.55 | 6.26 |
| Ba6 | ¹³⁷Ba | -8.83 ± 2.45 | 4.41 |
| Re1 | ¹⁸⁷Re | +55.6 ± 23.3 | 8.4, 16.7 |
| Re2 | ¹⁸⁷Re | +23.42 ± 10.29 | 3.52, 7.02 |
| Re3 | ¹⁸⁷Re | -92.1 ± 3.9 | 16.8, 26.5 |
| Re4 | ¹⁸⁷Re | -26.68 ± 17.94 | 4.01, 8.00 |
| Re5 | ¹⁸⁷Re | -95.1 ± 40.0 | 14.3, 28.5 |
| Re6 | ¹⁸⁷Re | +20.04 ± 32.68 | 3.51, 5.83 |

## BaReMo5, polymorph F1, ordering F1-1470

Within 0.02 Å its space group is Pmm2, and its cell of 42 atoms has these vectors in Å, which fix x, y and z: a₁ = (4.4293, 0.0000, 0.0000); a₂ = (0.0000, 4.4283, 0.0000); a₃ = (0.0000, 0.0000, 46.4269). Each atom's number in VASP's tables for this cell (a supercell has its own), its site and its fractional coordinates are:

```
  1 Mo1   0.50000 0.50000 0.18808
  2 Mo2   0.50000 0.50000 0.12036
  3 Mo3   0.50000 0.00000 0.28891
  4 Mo4   0.50000 0.50000 0.25550
  5 Mo5   0.50000 0.00000 0.22086
  6 Mo6   0.50000 0.50000 0.39086
  7 Mo7   0.50000 0.00000 0.35651
  8 Mo8   0.50000 0.00000 0.49195
  9 Mo9   0.50000 0.50000 0.45840
 10 Mo10  0.50000 0.00000 0.42412
 11 Mo11  0.50000 0.50000 0.59407
 12 Mo12  0.50000 0.00000 0.55974
 13 Mo13  0.50000 0.50000 0.52646
 14 Mo14  0.50000 0.00000 0.62655
 15 Mo15  0.00000 0.00000 0.18803
 16 Mo16  0.00000 0.50000 0.15516
 17 Mo17  0.00000 0.00000 0.12039
 18 Mo18  0.00000 0.50000 0.28994
 19 Mo19  0.00000 0.00000 0.25565
 20 Mo20  0.00000 0.50000 0.22227
 21 Mo21  0.00000 0.50000 0.35730
 22 Mo22  0.00000 0.00000 0.32328
 23 Mo23  0.00000 0.50000 0.49280
 24 Mo24  0.00000 0.00000 0.45860
 25 Mo25  0.00000 0.50000 0.42486
 26 Mo26  0.00000 0.00000 0.59413
 27 Mo27  0.00000 0.50000 0.56112
 28 Mo28  0.00000 0.00000 0.52640
 29 Mo29  0.00000 0.50000 0.09074
 30 Mo30  0.00000 0.50000 0.63047
 31 Ba1   0.00000 0.50000 0.99049
 32 Ba2   0.00000 0.50000 0.84823
 33 Ba3   0.00000 0.50000 0.72129
 34 Ba4   0.50000 0.00000 0.05778
 35 Ba5   0.50000 0.00000 0.91962
 36 Ba6   0.50000 0.00000 0.77972
 37 Re1   0.50000 0.00000 0.15222
 38 Re2   0.50000 0.50000 0.32329
 39 Re3   0.00000 0.00000 0.66226
 40 Re4   0.50000 0.50000 0.66228
 41 Re5   0.00000 0.00000 0.39092
 42 Re6   0.50000 0.00000 0.68818
```

| Site | Atoms in the cell | Neighbours (within 1.2 times either atom's nearest, as they are or scaled by covalent radii, with no atom but hydrogen between; a cation among anions lists only those) |
| --- | --- | --- |
| Mo1 | 1 | 6 Mo at 2.69–2.72 Å; 2 Re at 2.77 Å; 6 Mo at 3.13–3.14 Å |
| Mo2 | 1 | 4 Mo at 2.61–2.74 Å; 2 Re at 2.66 Å; 1 Mo at 3.14 Å; 2 Ba at 3.65 Å |
| Mo3 | 1 | 6 Mo at 2.70–2.73 Å; 2 Re at 2.73 Å; 6 Mo at 3.13–3.16 Å |
| Mo4 | 1 | 8 Mo at 2.70–2.74 Å; 5 Mo at 3.13 Å; 1 Re at 3.15 Å |
| Mo5 | 1 | 8 Mo at 2.69–2.74 Å; 5 Mo at 3.13–3.16 Å; 1 Re at 3.19 Å |
| Mo6 | 1 | 8 Mo at 2.70–2.73 Å; 5 Re at 3.13–3.14 Å; 1 Mo at 3.14 Å |
| Mo7 | 1 | 4 Re at 2.70–2.73 Å; 4 Mo at 2.70–2.73 Å; 6 Mo at 3.13–3.14 Å |
| Mo8 | 1 | 8 Mo at 2.70–2.73 Å; 6 Mo at 3.13–3.15 Å |
| Mo9 | 1 | 8 Mo at 2.71–2.73 Å; 6 Mo at 3.13–3.16 Å |
| Mo10 | 1 | 2 Re at 2.70 Å; 6 Mo at 2.70–2.73 Å; 6 Mo at 3.13–3.15 Å |
| Mo11 | 1 | 13 Mo at 2.68–3.14 Å; 1 Re at 3.17 Å |
| Mo12 | 1 | 8 Mo at 2.70–2.73 Å; 6 Mo at 3.10–3.15 Å |
| Mo13 | 1 | 8 Mo at 2.70–2.74 Å; 6 Mo at 3.13–3.16 Å |
| Mo14 | 1 | 4 Mo at 2.68 Å; 5 Re at 2.77–2.86 Å; 5 Mo at 3.10–3.14 Å |
| Mo15 | 1 | 6 Mo at 2.69–2.73 Å; 2 Re at 2.77 Å; 6 Mo at 3.13–3.14 Å |
| Mo16 | 1 | 10 Mo at 2.69–3.12 Å; 4 Re at 3.13 Å |
| Mo17 | 1 | 4 Mo at 2.61–2.74 Å; 2 Re at 2.66 Å; 1 Mo at 3.14 Å; 2 Ba at 3.65 Å |
| Mo18 | 1 | 6 Mo at 2.70–2.73 Å; 2 Re at 2.70 Å; 6 Mo at 3.13–3.14 Å |
| Mo19 | 1 | 8 Mo at 2.70–2.74 Å; 6 Mo at 3.13–3.14 Å |
| Mo20 | 1 | 8 Mo at 2.70–2.73 Å; 6 Mo at 3.12–3.14 Å |
| Mo21 | 1 | 4 Mo at 2.71–2.72 Å; 4 Re at 2.71–2.72 Å; 6 Mo at 3.13–3.14 Å |
| Mo22 | 1 | 8 Mo at 2.70–2.73 Å; 5 Re at 3.13–3.14 Å; 1 Mo at 3.14 Å |
| Mo23 | 1 | 8 Mo at 2.71–2.73 Å; 6 Mo at 3.13–3.17 Å |
| Mo24 | 1 | 8 Mo at 2.70–2.73 Å; 5 Mo at 3.13–3.15 Å; 1 Re at 3.14 Å |
| Mo25 | 1 | 6 Mo at 2.71–2.72 Å; 2 Re at 2.72 Å; 6 Mo at 3.13–3.15 Å |
| Mo26 | 1 | 13 Mo at 2.68–3.14 Å; 1 Re at 3.16 Å |
| Mo27 | 1 | 8 Mo at 2.69–2.74 Å; 6 Mo at 3.13–3.22 Å |
| Mo28 | 1 | 8 Mo at 2.70–2.74 Å; 6 Mo at 3.13–3.15 Å |
| Mo29 | 1 | 4 Mo at 2.61 Å; 1 Mo at 2.99 Å; 4 Ba at 3.49 Å; 1 Ba at 4.65 Å |
| Mo30 | 1 | 4 Re at 2.66 Å; 4 Mo at 2.78 Å; 5 Mo at 3.14–3.22 Å; 1 Ba at 4.22 Å |
| Ba1 | 1 | 12 Ba at 4.42–4.54 Å; 1 Mo at 4.65 Å |
| Ba2 | 1 | 12 Ba at 4.43–4.56 Å |
| Ba3 | 1 | 8 Re at 3.49–3.52 Å; 8 Ba at 4.14–4.43 Å; 1 Mo at 4.22 Å |
| Ba4 | 1 | 8 Mo at 3.49–3.65 Å; 8 Ba at 4.42–4.43 Å |
| Ba5 | 1 | 12 Ba at 4.43–4.56 Å |
| Ba6 | 1 | 12 Ba at 4.14–4.46 Å; 1 Re at 4.25 Å |
| Re1 | 1 | 8 Mo at 2.66–2.77 Å; 5 Mo at 3.13–3.19 Å |
| Re2 | 1 | 8 Mo at 2.70–2.73 Å; 6 Mo at 3.13–3.15 Å |
| Re3 | 1 | 2 Re at 2.52 Å; 4 Mo at 2.66–2.77 Å; 1 Mo at 3.16 Å; 2 Ba at 3.52 Å |
| Re4 | 1 | 2 Re at 2.52 Å; 4 Mo at 2.66–2.77 Å; 1 Mo at 3.17 Å; 2 Ba at 3.52 Å |
| Re5 | 1 | 8 Mo at 2.70–2.73 Å; 6 Mo at 3.13–3.14 Å |
| Re6 | 1 | 4 Re at 2.52 Å; 1 Mo at 2.86 Å; 4 Ba at 3.49 Å; 1 Ba at 4.25 Å |

The main run is in r²SCAN, on a 9×9×1 mesh of k-points. Its settings, its last cycles and its gradients are:

```
ENCUT = 600
LASPH = True
EDIFF = 1.26e-05
ISMEAR = 0
SIGMA = 0.1
METAGGA = R2SCAN
LEFG = True

       N       E                     dE             d eps       ncg     rms          rms(c)
DAV:  31    -0.129308083360E+04    0.26000E-04   -0.59569E-04 26208   0.694E-02    0.472E-01
DAV:  32    -0.129308076308E+04    0.70517E-04   -0.21346E-04 21304   0.638E-02    0.366E-01
DAV:  33    -0.129308077296E+04   -0.98767E-05   -0.90691E-05 18056   0.359E-02
   1 F= -.12930808E+04 E0= -.12929925E+04  d E =-.176619E+00

Electric field gradients (V/A^2)
---------------------------------------------------------------------
 ion       V_xx      V_yy      V_zz      V_xy      V_xz      V_yz
---------------------------------------------------------------------
   1      -3.094    -3.084     6.178    -0.000     0.000    -0.000
   2     -36.821     6.598    30.223    -0.000     0.000    -0.000
   3      11.496   -10.213    -1.283    -0.000     0.000     0.000
   4     -11.067    -5.163    16.231    -0.000    -0.000    -0.000
   5     -15.233   -12.280    27.513    -0.000    -0.000    -0.000
   6       4.234     6.184   -10.418     0.000     0.000    -0.000
   7      -0.509    -0.405     0.914    -0.000     0.000    -0.000
   8      -1.329    -1.570     2.899     0.000     0.000    -0.000
   9      -2.644     1.367     1.277    -0.000     0.000    -0.000
  10     -14.317    10.535     3.782    -0.000     0.000    -0.000
  11      -1.249   -21.964    23.213    -0.000    -0.000    -0.000
  12       1.177     3.607    -4.784    -0.000     0.000     0.000
  13       1.002    -3.734     2.732    -0.000     0.000    -0.000
  14      13.077    13.544   -26.621    -0.000    -0.000     0.000
  15      -4.425    -3.715     8.139    -0.000     0.000     0.000
  16      16.171    17.408   -33.579    -0.000     0.000    -0.000
  17       6.939   -36.329    29.389     0.000     0.000    -0.000
  18     -12.098    12.783    -0.686     0.000     0.000    -0.000
  19       0.986    -4.394     3.408     0.000     0.000    -0.000
  20      -0.409    -2.829     3.238     0.000     0.000     0.000
  21       0.977    -0.330    -0.648    -0.000     0.000    -0.000
  22       5.628     7.819   -13.447     0.000     0.000    -0.000
  23      -0.525     1.395    -0.870     0.000     0.000    -0.000
  24      -4.394    -7.603    11.997     0.000     0.000     0.000
  25      10.045   -12.540     2.495     0.000    -0.000    -0.000
  26     -22.658    -0.762    23.420    -0.000    -0.000    -0.000
  27      -8.763   -10.248    19.011    -0.000     0.000    -0.000
  28      -3.566     3.108     0.458     0.000     0.000    -0.000
  29      16.728    16.660   -33.389    -0.000     0.000    -0.000
  30      -1.997    -0.944     2.941    -0.000     0.000     0.000
  31      13.001    13.192   -26.194    -0.000    -0.000    -0.000
  32      12.124    12.299   -24.423    -0.000     0.000    -0.000
  33     -20.211   -20.289    40.500     0.000     0.000     0.000
  34       3.533     4.339    -7.872     0.000    -0.000    -0.000
  35      12.921    13.033   -25.954     0.000     0.000     0.000
  36      16.738    17.056   -33.795    -0.000    -0.000     0.000
  37      -0.772    -3.173     3.945    -0.000    -0.000    -0.000
  38       1.752     0.193    -1.945     0.000     0.000    -0.000
  39    -158.605   174.035   -15.430    -0.000    -0.000     0.000
  40     172.714  -159.576   -13.139     0.000    -0.000    -0.000
  41       0.158    -1.081     0.924    -0.000     0.000    -0.000
  42      14.712    15.597   -30.310    -0.000     0.000     0.000
```

For an error bar it is repeated in LAK, on a 9×9×1 mesh of k-points. Its settings, its last cycles and its gradients are:

```
ENCUT = 600
LASPH = True
EDIFF = 1.26e-05
ISMEAR = 0
SIGMA = 0.1
METAGGA = LAK
LEFG = True

       N       E                     dE             d eps       ncg     rms          rms(c)
DAV:   3     0.940629199335E+03    0.18784E-04   -0.64385E-05 15075   0.276E-02    0.103E-01
DAV:   4     0.940629204610E+03    0.52750E-05   -0.12773E-04 17160   0.407E-02    0.605E-02
DAV:   5     0.940629193216E+03   -0.11394E-04   -0.54360E-05 15855   0.237E-02
   1 F= 0.94062919E+03 E0= 0.94071075E+03  d E =-.163105E+00

Electric field gradients (V/A^2)
---------------------------------------------------------------------
 ion       V_xx      V_yy      V_zz      V_xy      V_xz      V_yz
---------------------------------------------------------------------
   1      -1.066    -6.021     7.088    -0.000     0.000     0.000
   2     -40.111     5.908    34.203    -0.000     0.000    -0.000
   3      13.472   -12.128    -1.344    -0.000     0.000    -0.000
   4     -12.332    -5.245    17.577    -0.000    -0.000     0.000
   5     -15.585   -12.220    27.805    -0.000    -0.000    -0.000
   6       4.748     5.400   -10.147    -0.000    -0.000     0.000
   7      -0.767    -0.280     1.047    -0.000     0.000     0.000
   8      -1.054    -1.584     2.638     0.000     0.000     0.000
   9      -2.116    -0.674     2.790    -0.000     0.000    -0.000
  10     -14.928    12.373     2.555    -0.000     0.000    -0.000
  11      -2.683   -22.812    25.495    -0.000    -0.000    -0.000
  12       1.427     3.442    -4.869    -0.000     0.000     0.000
  13       1.103    -5.011     3.908    -0.000     0.000     0.000
  14      13.540    13.979   -27.519    -0.000    -0.000     0.000
  15      -7.776    -1.169     8.945    -0.000    -0.000     0.000
  16      16.674    17.914   -34.588     0.000     0.000    -0.000
  17       6.292   -39.568    33.276    -0.000    -0.000    -0.000
  18     -14.534    13.645     0.889    -0.000     0.000    -0.000
  19       0.701    -5.408     4.707    -0.000    -0.000    -0.000
  20      -1.510    -3.348     4.858     0.000    -0.000     0.000
  21       0.340     0.032    -0.371    -0.000     0.000    -0.000
  22       5.001     7.807   -12.808    -0.000    -0.000    -0.000
  23      -0.681     1.068    -0.387     0.000    -0.000    -0.000
  24      -6.226    -7.525    13.751     0.000    -0.000    -0.000
  25      10.825   -15.298     4.473     0.000    -0.000    -0.000
  26     -23.451    -2.414    25.864     0.000     0.000    -0.000
  27      -8.806   -10.583    19.389     0.000    -0.000    -0.000
  28      -4.885     3.118     1.767     0.000     0.000    -0.000
  29      22.810    22.934   -45.744     0.000    -0.000     0.000
  30      -2.030    -0.679     2.708     0.000    -0.000     0.000
  31      10.391    10.663   -21.054    -0.000     0.000    -0.000
  32      12.960    13.192   -26.153    -0.000    -0.000     0.000
  33     -16.507   -16.507    33.014     0.000     0.000     0.000
  34       5.386     6.037   -11.423    -0.000    -0.000    -0.000
  35      12.423    12.492   -24.915    -0.000     0.000     0.000
  36      15.457    15.712   -31.169    -0.000    -0.000    -0.000
  37      -2.431    -4.661     7.092    -0.000    -0.000    -0.000
  38       1.499    -0.383    -1.115     0.000     0.000     0.000
  39    -176.463   185.828    -9.365     0.000    -0.000    -0.000
  40     184.619  -178.302    -6.317     0.000     0.000    -0.000
  41      -1.687    -0.091     1.778    -0.000    -0.000    -0.000
  42      11.094    11.565   -22.659     0.000     0.000     0.000
```

At Re3, atom 39 of the table, the tensor's principal values are -15.43, -158.60 and 174.04 V/Å². As 1 V/Å² is 10²⁰ V/m², Vzz = 17.404×10²¹ V/m², and η = |-1.543 − (-15.860)|/17.404 = 0.82. Its coupling is C_Q = eQVzz/h = 0.02418 × (1940) × (17.404) = 816.381 MHz.

| Site | Atoms | Vzz (10²¹ V/m²) | η |
| --- | --- | --- | --- |
| Mo1 | 1 | +0.618 ± 0.091 | 0.00 ± 0.70 |
| Mo2 | 1 | -3.682 ± 0.329 | 0.64 ± 0.06 |
| Mo3 | 1 | +1.150 ± 0.198 | 0.78 ± 0.02 |
| Mo4 | 1 | +1.623 ± 0.135 | 0.36 ± 0.04 |
| Mo5 | 1 | +2.751 ± 0.029 | 0.11 ± 0.01 |
| Mo6 | 1 | -1.042 ± 0.027 | 0.19 ± 0.12 |
| Mo7 | 1 | +0.091 ± 0.013 | 0.11 ± 0.35 |
| Mo8 | 1 | +0.290 ± 0.026 | 0.08 ± 0.12 |
| Mo9 | 1 | -0.264 ± 0.543 | 0.03 ± 0.48 |
| Mo10 | 1 | -1.432 ± 0.061 | 0.47 ± 0.19 |
| Mo11 | 1 | +2.321 ± 0.228 | 0.89 ± 0.10 |
| Mo12 | 1 | -0.478 ± 0.009 | 0.51 ± 0.09 |
| Mo13 | 1 | -0.373 ± 0.128 | 0.46 ± 0.10 |
| Mo14 | 1 | -2.662 ± 0.090 | 0.02 ± <0.01 |
| Mo15 | 1 | +0.814 ± 0.081 | 0.09 ± 0.65 |
| Mo16 | 1 | -3.358 ± 0.101 | 0.04 ± <0.01 |
| Mo17 | 1 | -3.633 ± 0.324 | 0.62 ± 0.06 |
| Mo18 | 1 | +1.278 ± 0.175 | 0.89 ± 0.02 |
| Mo19 | 1 | -0.439 ± 0.101 | 0.55 ± 0.19 |
| Mo20 | 1 | +0.324 ± 0.162 | 0.75 ± 0.37 |
| Mo21 | 1 | +0.098 ± 0.061 | 0.33 ± 0.50 |
| Mo22 | 1 | -1.345 ± 0.064 | 0.16 ± 0.06 |
| Mo23 | 1 | +0.140 ± 0.033 | 0.25 ± 0.03 |
| Mo24 | 1 | +1.200 ± 0.175 | 0.27 ± 0.17 |
| Mo25 | 1 | -1.254 ± 0.276 | 0.60 ± 0.19 |
| Mo26 | 1 | +2.342 ± 0.244 | 0.93 ± 0.12 |
| Mo27 | 1 | +1.901 ± 0.038 | 0.08 ± 0.01 |
| Mo28 | 1 | -0.357 ± 0.132 | 0.74 ± 0.47 |
| Mo29 | 1 | -3.339 ± 1.235 | 0.00 ± <0.01 |
| Mo30 | 1 | +0.294 ± 0.023 | 0.36 ± 0.14 |
| Ba1 | 1 | -2.619 ± 0.514 | 0.01 ± 0.01 |
| Ba2 | 1 | -2.442 ± 0.173 | 0.01 ± <0.01 |
| Ba3 | 1 | +4.050 ± 0.749 | 0.00 ± <0.01 |
| Ba4 | 1 | -0.787 ± 0.355 | 0.10 ± 0.05 |
| Ba5 | 1 | -2.595 ± 0.104 | 0.00 ± <0.01 |
| Ba6 | 1 | -3.380 ± 0.263 | 0.01 ± <0.01 |
| Re1 | 1 | +0.394 ± 0.315 | 0.61 ± 0.29 |
| Re2 | 1 | -0.195 ± 0.045 | 0.80 ± 0.31 |
| Re3 | 1 | +17.404 ± 1.179 | 0.82 ± 0.08 |
| Re4 | 1 | +17.271 ± 1.191 | 0.85 ± 0.08 |
| Re5 | 1 | -0.108 ± 0.070 | 0.71 ± 0.19 |
| Re6 | 1 | -3.031 ± 0.765 | 0.03 ± 0.01 |

| Site | Nucleus | C_Q (MHz) | Lines with no applied or hyperfine field (MHz) |
| --- | --- | --- | --- |
| Mo1 | ⁹⁵Mo | -0.329 ± 0.048 | 0.049, 0.099 |
| Mo2 | ⁹⁵Mo | +1.96 ± 0.18 | 0.40, 0.55 |
| Mo3 | ⁹⁵Mo | -0.612 ± 0.105 | 0.139, 0.168 |
| Mo4 | ⁹⁵Mo | -0.863 ± 0.072 | 0.147, 0.253 |
| Mo5 | ⁹⁵Mo | -1.46 ± 0.02 | 0.22, 0.44 |
| Mo6 | ⁹⁵Mo | +0.554 ± 0.014 | 0.086, 0.165 |
| Mo7 | ⁹⁵Mo | -0.049 ± 0.007 | 0.007, 0.015 |
| Mo8 | ⁹⁵Mo | -0.154 ± 0.014 | 0.023, 0.046 |
| Mo9 | ⁹⁵Mo | +0.141 ± 0.289 | 0.021, 0.042 |
| Mo10 | ⁹⁵Mo | +0.762 ± 0.033 | 0.139, 0.220 |
| Mo11 | ⁹⁵Mo | -1.23 ± 0.12 | 0.30, 0.33 |
| Mo12 | ⁹⁵Mo | +0.254 ± 0.005 | 0.048, 0.073 |
| Mo13 | ⁹⁵Mo | +0.199 ± 0.068 | 0.036, 0.057 |
| Mo14 | ⁹⁵Mo | +1.42 ± 0.05 | 0.21, 0.42 |
| Mo15 | ⁹⁵Mo | -0.433 ± 0.043 | 0.065, 0.130 |
| Mo16 | ⁹⁵Mo | +1.79 ± 0.05 | 0.27, 0.54 |
| Mo17 | ⁹⁵Mo | +1.93 ± 0.17 | 0.39, 0.54 |
| Mo18 | ⁹⁵Mo | -0.680 ± 0.093 | 0.167, 0.183 |
| Mo19 | ⁹⁵Mo | +0.234 ± 0.054 | 0.045, 0.067 |
| Mo20 | ⁹⁵Mo | -0.172 ± 0.086 | 0.038, 0.048 |
| Mo21 | ⁹⁵Mo | -0.052 ± 0.032 | 0.009, 0.015 |
| Mo22 | ⁹⁵Mo | +0.715 ± 0.034 | 0.110, 0.213 |
| Mo23 | ⁹⁵Mo | -0.074 ± 0.017 | 0.012, 0.022 |
| Mo24 | ⁹⁵Mo | -0.638 ± 0.093 | 0.103, 0.189 |
| Mo25 | ⁹⁵Mo | +0.667 ± 0.147 | 0.134, 0.188 |
| Mo26 | ⁹⁵Mo | -1.25 ± 0.13 | 0.32, 0.33 |
| Mo27 | ⁹⁵Mo | -1.01 ± 0.02 | 0.15, 0.30 |
| Mo28 | ⁹⁵Mo | +0.190 ± 0.070 | 0.042, 0.052 |
| Mo29 | ⁹⁵Mo | +1.78 ± 0.66 | 0.27, 0.53 |
| Mo30 | ⁹⁵Mo | -0.156 ± 0.012 | 0.027, 0.046 |
| Ba1 | ¹³⁷Ba | -14.95 ± 2.93 | 7.47 |
| Ba2 | ¹³⁷Ba | -13.94 ± 0.99 | 6.97 |
| Ba3 | ¹³⁷Ba | +23.11 ± 4.27 | 11.56 |
| Ba4 | ¹³⁷Ba | -4.49 ± 2.03 | 2.25 |
| Ba5 | ¹³⁷Ba | -14.81 ± 0.59 | 7.41 |
| Ba6 | ¹³⁷Ba | -19.28 ± 1.50 | 9.64 |
| Re1 | ¹⁸⁷Re | +18.51 ± 14.76 | 3.72, 5.22 |
| Re2 | ¹⁸⁷Re | -9.12 ± 2.09 | 2.11, 2.49 |
| Re3 | ¹⁸⁷Re | +816.4 ± 55.3 | 191.5, 222.3 |
| Re4 | ¹⁸⁷Re | +810.2 ± 55.8 | 193.4, 219.7 |
| Re5 | ¹⁸⁷Re | -5.07 ± 3.27 | 1.10, 1.41 |
| Re6 | ¹⁸⁷Re | -142.2 ± 35.9 | 21.3, 42.6 |

## Mo, a competing phase

Within 0.02 Å its space group is Im-3m, and its cell of 1 atom has these vectors in Å, which fix x, y and z: a₁ = (-1.5720, 1.5720, 1.5720); a₂ = (1.5720, -1.5720, 1.5720); a₃ = (1.5720, 1.5720, -1.5720). Each atom's number in VASP's tables for this cell (a supercell has its own), its site and its fractional coordinates are:

```
  1 Mo1   0.00000 0.00000 0.00000
```

| Site | Atoms in the cell | Neighbours (within 1.2 times either atom's nearest, as they are or scaled by covalent radii, with no atom but hydrogen between; a cation among anions lists only those) |
| --- | --- | --- |
| Mo1 | 1 | 8 Mo at 2.72 Å; 6 Mo at 3.14 Å |

The main run is in r²SCAN, on a 18×18×18 mesh of k-points. Its settings, its last cycles and its gradients are:

```
ENCUT = 600
LASPH = True
EDIFF = 2e-07
ISMEAR = 0
SIGMA = 0.1
METAGGA = R2SCAN
LEFG = True

       N       E                     dE             d eps       ncg     rms          rms(c)
DAV:   5    -0.268653158873E+02   -0.14071E-04   -0.15126E-05  6294   0.359E-02    0.478E-03
DAV:   6    -0.268653171317E+02   -0.12444E-05   -0.67155E-07  8068   0.974E-03    0.125E-03
DAV:   7    -0.268653170996E+02    0.32144E-07   -0.32525E-08  3948   0.198E-03
   1 F= -.26865317E+02 E0= -.26863906E+02  d E =-.282301E-02

Electric field gradients (V/A^2)
---------------------------------------------------------------------
 ion       V_xx      V_yy      V_zz      V_xy      V_xz      V_yz
---------------------------------------------------------------------
   1       0.000     0.000    -0.000     0.006    -0.003    -0.003
```

For an error bar it is repeated in LAK, on a 18×18×18 mesh of k-points. Its settings, its last cycles and its gradients are:

```
ENCUT = 600
LASPH = True
EDIFF = 2e-07
ISMEAR = 0
SIGMA = 0.1
METAGGA = LAK
LEFG = True

       N       E                     dE             d eps       ncg     rms          rms(c)
DAV:   5     0.149073446324E+02   -0.13404E-04   -0.23179E-05  8320   0.568E-02    0.129E-02
DAV:   6     0.149073350116E+02   -0.96208E-05   -0.11851E-05  7338   0.393E-02    0.629E-03
DAV:   7     0.149073350744E+02    0.62815E-07   -0.11116E-06  8428   0.199E-02
   1 F= 0.14907335E+02 E0= 0.14908602E+02  d E =-.253362E-02

Electric field gradients (V/A^2)
---------------------------------------------------------------------
 ion       V_xx      V_yy      V_zz      V_xy      V_xz      V_yz
---------------------------------------------------------------------
   1       0.000     0.000    -0.000     0.005    -0.003    -0.003
```

Every gradient is under 0.005×10²¹ V/m², which is the numerical noise.

| Site | Atoms | Vzz (10²¹ V/m²) | η |
| --- | --- | --- | --- |
| Mo1 | 1 | +0.001 ± <0.001 | none |

## Ba, a competing phase

Within 0.02 Å its space group is Im-3m, and its cell of 1 atom has these vectors in Å, which fix x, y and z: a₁ = (-2.5138, 2.5138, 2.5138); a₂ = (2.5138, -2.5138, 2.5138); a₃ = (2.5138, 2.5138, -2.5138). Each atom's number in VASP's tables for this cell (a supercell has its own), its site and its fractional coordinates are:

```
  1 Ba1   0.00000 0.00000 0.00000
```

| Site | Atoms in the cell | Neighbours (within 1.2 times either atom's nearest, as they are or scaled by covalent radii, with no atom but hydrogen between; a cation among anions lists only those) |
| --- | --- | --- |
| Ba1 | 1 | 8 Ba at 4.35 Å; 6 Ba at 5.03 Å |

The main run is in r²SCAN, on a 12×12×12 mesh of k-points. Its settings, its last cycles and its gradients are:

```
ENCUT = 600
LASPH = True
EDIFF = 2e-07
ISMEAR = 0
SIGMA = 0.1
METAGGA = R2SCAN
LEFG = True

       N       E                     dE             d eps       ncg     rms          rms(c)
DAV:   8    -0.277642422471E+02   -0.75966E-06   -0.96767E-08  1668   0.225E-03    0.168E-03
DAV:   9    -0.277642418572E+02    0.38995E-06   -0.65745E-08  1712   0.209E-03    0.459E-04
DAV:  10    -0.277642417663E+02    0.90928E-07   -0.16344E-08  1664   0.239E-03
   1 F= -.27764242E+02 E0= -.27761347E+02  d E =-.578906E-02

Electric field gradients (V/A^2)
---------------------------------------------------------------------
 ion       V_xx      V_yy      V_zz      V_xy      V_xz      V_yz
---------------------------------------------------------------------
   1      -0.000    -0.000     0.000    -0.000    -0.000    -0.000
```

For an error bar it is repeated in LAK, on a 12×12×12 mesh of k-points. Its settings, its last cycles and its gradients are:

```
ENCUT = 600
LASPH = True
EDIFF = 2e-07
ISMEAR = 0
SIGMA = 0.1
METAGGA = LAK
LEFG = True

       N       E                     dE             d eps       ncg     rms          rms(c)
DAV:   6     0.357016435242E+02    0.10054E-04   -0.28976E-05  2572   0.533E-02    0.213E-02
DAV:   7     0.357016532714E+02    0.97472E-05   -0.93556E-06  2352   0.227E-02    0.685E-04
DAV:   8     0.357016531514E+02   -0.11995E-06   -0.18722E-07  2840   0.564E-03
   1 F= 0.35701653E+02 E0= 0.35704577E+02  d E =-.584840E-02

Electric field gradients (V/A^2)
---------------------------------------------------------------------
 ion       V_xx      V_yy      V_zz      V_xy      V_xz      V_yz
---------------------------------------------------------------------
   1      -0.000    -0.000     0.000     0.000     0.000     0.000
```

Every gradient is under 0.005×10²¹ V/m², which is the numerical noise.

| Site | Atoms | Vzz (10²¹ V/m²) | η |
| --- | --- | --- | --- |
| Ba1 | 1 | +0.000 ± <0.001 | none |

## Re, a competing phase

Within 0.02 Å its space group is P63/mmc, and its cell of 2 atoms has these vectors in Å, which fix x, y and z: a₁ = (2.7554, 0.0000, 0.0000); a₂ = (-1.3777, 2.3863, 0.0000); a₃ = (0.0000, 0.0000, 4.4431). Each atom's number in VASP's tables for this cell (a supercell has its own), its site and its fractional coordinates are:

```
  1 Re1   0.33333 0.66667 0.75000
  2 Re1   0.66667 0.33333 0.25000
```

| Site | Atoms in the cell | Neighbours (within 1.2 times either atom's nearest, as they are or scaled by covalent radii, with no atom but hydrogen between; a cation among anions lists only those) |
| --- | --- | --- |
| Re1 | 2 | 12 Re at 2.73–2.76 Å |

The main run is in r²SCAN, on a 17×17×9 mesh of k-points. Its settings, its last cycles and its gradients are:

```
ENCUT = 600
LASPH = True
EDIFF = 4e-07
ISMEAR = 0
SIGMA = 0.1
METAGGA = R2SCAN
LEFG = True

       N       E                     dE             d eps       ncg     rms          rms(c)
DAV:   9    -0.108212044717E+03    0.29257E-05   -0.15146E-07  4164   0.515E-03    0.254E-02
DAV:  10    -0.108212043753E+03    0.96386E-06   -0.28044E-08  4014   0.200E-03    0.115E-03
DAV:  11    -0.108212043647E+03    0.10610E-06   -0.15863E-09  3918   0.406E-04
   1 F= -.10821204E+03 E0= -.10820862E+03  d E =-.685118E-02

Electric field gradients (V/A^2)
---------------------------------------------------------------------
 ion       V_xx      V_yy      V_zz      V_xy      V_xz      V_yz
---------------------------------------------------------------------
   1      39.240    39.238   -78.478    -0.002    -0.000    -0.000
   2      39.240    39.238   -78.478    -0.002     0.000     0.000
```

For an error bar it is repeated in LAK, on a 17×17×9 mesh of k-points. Its settings, its last cycles and its gradients are:

```
ENCUT = 600
LASPH = True
EDIFF = 4e-07
ISMEAR = 0
SIGMA = 0.1
METAGGA = LAK
LEFG = True

       N       E                     dE             d eps       ncg     rms          rms(c)
DAV:  13     0.919286505483E+02    0.14875E-04   -0.17817E-05  7944   0.543E-02    0.113E-02
DAV:  14     0.919286435926E+02   -0.69557E-05   -0.67858E-07  7854   0.103E-02    0.140E-01
DAV:  15     0.919286439227E+02    0.33016E-06   -0.24688E-07  4170   0.652E-03
   1 F= 0.91928644E+02 E0= 0.91931804E+02  d E =-.631980E-02

Electric field gradients (V/A^2)
---------------------------------------------------------------------
 ion       V_xx      V_yy      V_zz      V_xy      V_xz      V_yz
---------------------------------------------------------------------
   1      43.797    43.797   -87.594    -0.000    -0.000    -0.000
   2      43.797    43.797   -87.594    -0.000     0.000     0.000
```

At Re1, atom 1 of the table, the tensor's principal values are 39.24, 39.24 and -78.48 V/Å². As 1 V/Å² is 10²⁰ V/m², Vzz = -7.848×10²¹ V/m², and η = |3.924 − (3.924)|/7.848 = 0.00. Its coupling is C_Q = eQVzz/h = 0.02418 × (1940) × (-7.848) = -368.132 MHz.

| Site | Atoms | Vzz (10²¹ V/m²) | η |
| --- | --- | --- | --- |
| Re1 | 2 | -7.848 ± 0.912 | 0.00 ± <0.01 |

| Site | Nucleus | C_Q (MHz) | Lines with no applied or hyperfine field (MHz) |
| --- | --- | --- | --- |
| Re1 | ¹⁸⁷Re | -368.1 ± 42.8 | 55.2, 110.4 |

## Pictures

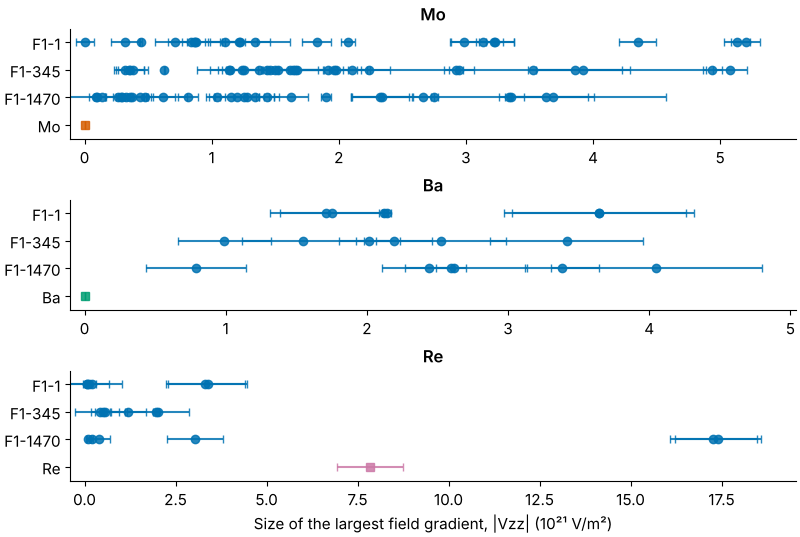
The size of the largest principal field gradient, |Vzz|, at each site of BaReMo5 (F1), as circles, and of its competing phases, as squares, in VASP's r²SCAN. A bar is the change to LAK. Each element has its own scale.

## Wall times

Each is the whole time from the start to the converged result. Like runs can differ several times over from one machine to another.

```
VASP, r²SCAN, field gradients, BaReMo5 (F1-1), 42 atoms, 600 eV, 9×9×1 k-points: 113.2 min on 16 virtual CPU cores (AMD EPYC)
VASP, LAK, field gradients, BaReMo5 (F1-1), 42 atoms, 600 eV, 9×9×1 k-points: 116.4 min on 16 virtual CPU cores (AMD EPYC)
VASP, r²SCAN, field gradients, BaReMo5 (F1-345), 42 atoms, 600 eV, 9×9×1 k-points: 216.8 min on 16 virtual CPU cores (AMD EPYC)
VASP, LAK, field gradients, BaReMo5 (F1-345), 42 atoms, 600 eV, 9×9×1 k-points: 70.7 min on 60 virtual CPU cores (AMD EPYC)
VASP, r²SCAN, field gradients, BaReMo5 (F1-1470), 42 atoms, 600 eV, 9×9×1 k-points: 407.7 min on 16 virtual CPU cores (AMD EPYC)
VASP, LAK, field gradients, BaReMo5 (F1-1470), 42 atoms, 600 eV, 9×9×1 k-points: 139.2 min on 60 virtual CPU cores (Intel(R) Xeon(R) Processor)
VASP, r²SCAN, field gradients, Mo, 1 atoms, 600 eV, 18×18×18 k-points: 0.23 min on 16 virtual CPU cores (Intel(R) Xeon(R) Processor)
VASP, LAK, field gradients, Mo, 1 atoms, 600 eV, 18×18×18 k-points: 0.32 min on 16 virtual CPU cores (AMD EPYC)
VASP, r²SCAN, field gradients, Ba, 1 atoms, 600 eV, 12×12×12 k-points: 0.27 min on 16 virtual CPU cores (AMD EPYC)
VASP, LAK, field gradients, Ba, 1 atoms, 600 eV, 12×12×12 k-points: 0.30 min on 16 virtual CPU cores (AMD EPYC)
VASP, r²SCAN, field gradients, Re, 2 atoms, 600 eV, 17×17×9 k-points: 0.40 min on 16 virtual CPU cores (AMD EPYC)
VASP, LAK, field gradients, Re, 2 atoms, 600 eV, 17×17×9 k-points: 0.72 min on 16 virtual CPU cores (AMD EPYC)
```

Further known sources of error: the PAW files or their frozen cores.
